# Absorption with the atoms in motion: Na5Zn3CuSi3Se3Cl18, polymorph F1

The nominal charges in Na5Zn3CuSi3Se3Cl18 are Na +1, Zn +2, Cu +1, Si +4, Se -2 and Cl -1.

## Absorption with the atoms in motion, of Na5Zn3CuSi3Se3Cl18 in polymorph F1

Structure: F1-1 (P1), 33 atoms; these results are for that ordering alone

Displacing a supercell's atoms lets light drive transitions that the static crystal forbids, by momentum or by symmetry, and it shifts and smears the allowed ones. So the independent-particle spectrum of the main supercell of 66 atoms, from the calculation of the gap against temperature, is compared at rest and as displaced for 300 K. Each is VASP's, in r²SCAN+rVV10 at the held density, on a 3×2×2 mesh of 6 distinct wave vectors, with Gaussians of 0.1 eV. It is used up to 6.56 eV, within which the empty bands cover every transition. The density comes from one wave vector and the mesh need not have the crystal's symmetry, so directions that should be alike can differ a little.

### At rest

The least gap on the mesh is 3.1811 eV. VASP printed these diagonal components:

```
  frequency dependent IMAGINARY DIELECTRIC FUNCTION (independent particle, no local field effects) density-density
     E(ev)      X         Y         Z
    2.000000    0.000000    0.000000    0.000000
    2.100000    0.000000    0.000000    0.000000
    2.200000    0.000000    0.000000    0.000000
    2.300000    0.000000    0.000000    0.000000
    2.400000    0.000000    0.000000    0.000000
    2.500000    0.000000    0.000000    0.000000
    2.600000    0.000000    0.000000    0.000000
    2.700000    0.000000    0.000000    0.000000
    2.800000    0.000000    0.000000    0.000000
    2.900000    0.000005    0.000000    0.000004
    3.000000    0.000913    0.000029    0.000747
    3.100000    0.027531    0.001131    0.021755
    3.200000    0.173737    0.008801    0.128376
    3.300000    0.279392    0.017796    0.191493
    3.400000    0.174521    0.028306    0.127621
    3.500000    0.265281    0.056407    0.177102
    3.600000    0.543161    0.055213    0.327095
    3.700000    0.547619    0.037661    0.333746
    3.800000    0.530095    0.070549    0.290418
    3.900000    0.550893    0.152389    0.291033
    4.000000    0.512991    0.290414    0.292977
    4.100000    0.541114    0.405662    0.366002
    4.200000    0.707459    0.548789    0.379196
    4.300000    0.641392    0.675915    0.316572
    4.400000    0.581665    0.832268    0.392954
    4.500000    0.674407    0.800299    0.494081
    4.600000    0.600873    0.575296    0.420884
    4.700000    0.396185    0.476281    0.298969
    4.800000    0.305665    0.579790    0.306185
    4.900000    0.365038    0.823076    0.584246
    5.000000    0.429218    0.805770    0.849056
    5.100000    0.439397    0.683566    0.784904
    5.200000    0.488050    0.625623    0.958233
    5.300000    0.682680    0.915769    1.350581
    5.400000    0.787810    1.185545    1.267771
    5.500000    0.774402    1.260535    1.061918
    5.600000    0.855385    1.656274    1.140550
    5.700000    1.060377    1.988904    1.543422
    5.800000    1.181838    2.155153    1.801967
    5.900000    1.469262    2.897593    2.382896
    6.000000    1.684112    3.947510    2.612621
    6.100000    1.645380    3.994880    2.267868
    6.200000    1.730030    3.827258    2.430908
    6.300000    1.751247    3.731157    2.665963
    6.400000    1.824445    3.547427    2.675524
    6.500000    1.977789    3.704559    2.398110
```

### At 300 K, pattern 1, forward

The least gap on the mesh is 2.5698 eV. VASP printed these diagonal components:

```
  frequency dependent IMAGINARY DIELECTRIC FUNCTION (independent particle, no local field effects) density-density
     E(ev)      X         Y         Z
    2.000000    0.000000    0.000000    0.000000
    2.100000    0.000000    0.000000    0.000000
    2.200000    0.000000    0.000000    0.000000
    2.300000    0.000009    0.000002    0.000005
    2.400000    0.001151    0.000331    0.000480
    2.500000    0.027818    0.010668    0.007019
    2.600000    0.134413    0.065108    0.016583
    2.700000    0.166288    0.100802    0.013250
    2.800000    0.095005    0.066447    0.017420
    2.900000    0.066368    0.042746    0.060270
    3.000000    0.163264    0.071057    0.103554
    3.100000    0.290338    0.077976    0.128834
    3.200000    0.289181    0.108813    0.176807
    3.300000    0.338963    0.172337    0.235923
    3.400000    0.544280    0.150803    0.338662
    3.500000    0.582449    0.176474    0.356683
    3.600000    0.420526    0.213120    0.242779
    3.700000    0.382982    0.328136    0.172151
    3.800000    0.530150    0.501774    0.199807
    3.900000    0.495728    0.489396    0.264970
    4.000000    0.502664    0.583755    0.468731
    4.100000    0.658324    0.665798    0.699057
    4.200000    0.694418    0.491008    0.562863
    4.300000    0.578101    0.354532    0.482944
    4.400000    0.515892    0.363500    0.571518
    4.500000    0.486084    0.441768    0.566563
    4.600000    0.464853    0.539604    0.486063
    4.700000    0.515727    0.746669    0.511831
    4.800000    0.562953    0.804780    0.634233
    4.900000    0.581325    0.773108    0.763326
    5.000000    0.591418    0.907686    0.852707
    5.100000    0.721729    1.152841    1.006019
    5.200000    0.894314    1.433238    1.143285
    5.300000    0.939536    1.902421    1.211682
    5.400000    0.866835    2.367221    1.181475
    5.500000    1.028726    2.721809    1.238206
    5.600000    1.353030    3.262803    1.555962
    5.700000    1.548596    3.925725    1.882287
    5.800000    1.675727    4.260960    2.068392
    5.900000    1.686599    3.967857    2.109142
    6.000000    1.705392    3.510027    2.365806
    6.100000    1.726842    3.539166    2.428054
    6.200000    1.846371    3.838714    2.274683
    6.300000    1.922594    4.217307    2.569822
    6.400000    1.854297    3.967806    2.908551
    6.500000    1.956181    3.495867    2.779498
```

### At 300 K, pattern 1, reversed

The least gap on the mesh is 2.9604 eV. VASP printed these diagonal components:

```
  frequency dependent IMAGINARY DIELECTRIC FUNCTION (independent particle, no local field effects) density-density
     E(ev)      X         Y         Z
    2.000000    0.000000    0.000000    0.000000
    2.100000    0.000000    0.000000    0.000000
    2.200000    0.000000    0.000000    0.000000
    2.300000    0.000000    0.000000    0.000000
    2.400000    0.000000    0.000000    0.000000
    2.500000    0.000000    0.000000    0.000000
    2.600000    0.000000    0.000000    0.000000
    2.700000    0.000013    0.000002    0.000034
    2.800000    0.000937    0.000127    0.002456
    2.900000    0.010477    0.001595    0.027580
    3.000000    0.046681    0.007552    0.063760
    3.100000    0.180222    0.026249    0.058632
    3.200000    0.236278    0.052111    0.090102
    3.300000    0.112123    0.053364    0.187470
    3.400000    0.119121    0.033756    0.253751
    3.500000    0.357847    0.018884    0.238200
    3.600000    0.497313    0.039609    0.327037
    3.700000    0.580622    0.117611    0.380184
    3.800000    0.607318    0.236419    0.414159
    3.900000    0.558010    0.262251    0.486733
    4.000000    0.495749    0.227367    0.497109
    4.100000    0.406328    0.243483    0.488873
    4.200000    0.406618    0.379864    0.420275
    4.300000    0.487870    0.643895    0.361771
    4.400000    0.469012    0.742886    0.319494
    4.500000    0.383884    0.657144    0.323459
    4.600000    0.362825    0.592757    0.426243
    4.700000    0.446348    0.704250    0.518136
    4.800000    0.517473    0.756758    0.606602
    4.900000    0.588350    0.875636    0.772595
    5.000000    0.676263    1.151337    0.986153
    5.100000    0.716721    1.300709    1.178432
    5.200000    0.726266    1.278243    1.230576
    5.300000    0.752969    1.444807    1.352284
    5.400000    0.892120    1.712342    1.690266
    5.500000    1.047407    1.937927    2.035530
    5.600000    1.260851    2.076005    1.990140
    5.700000    1.577782    2.176953    2.086210
    5.800000    1.612366    2.249036    2.251098
    5.900000    1.624218    2.439658    2.220636
    6.000000    1.649830    2.589433    2.116677
    6.100000    1.686774    3.050195    2.014450
    6.200000    1.830062    4.168936    2.096574
    6.300000    1.916488    4.808107    2.200820
    6.400000    1.875609    4.430577    2.257278
    6.500000    1.998449    3.934119    2.207374
```

### At 300 K, pattern 2, forward

The least gap on the mesh is 2.9031 eV. VASP printed these diagonal components:

```
  frequency dependent IMAGINARY DIELECTRIC FUNCTION (independent particle, no local field effects) density-density
     E(ev)      X         Y         Z
    2.000000    0.000000    0.000000    0.000000
    2.100000    0.000000    0.000000    0.000000
    2.200000    0.000000    0.000000    0.000000
    2.300000    0.000000    0.000000    0.000000
    2.400000    0.000000    0.000000    0.000000
    2.500000    0.000000    0.000000    0.000000
    2.600000    0.000002    0.000000    0.000002
    2.700000    0.000441    0.000067    0.000470
    2.800000    0.012941    0.002047    0.013485
    2.900000    0.065261    0.011845    0.067423
    3.000000    0.085884    0.024551    0.091958
    3.100000    0.055243    0.026234    0.059953
    3.200000    0.059538    0.021098    0.041524
    3.300000    0.169278    0.032304    0.083387
    3.400000    0.348757    0.106662    0.214223
    3.500000    0.456767    0.226051    0.297336
    3.600000    0.423137    0.309832    0.235415
    3.700000    0.419009    0.250947    0.189607
    3.800000    0.417800    0.188001    0.203946
    3.900000    0.404449    0.248298    0.253208
    4.000000    0.432685    0.278357    0.279584
    4.100000    0.466859    0.338770    0.309866
    4.200000    0.488863    0.341427    0.294195
    4.300000    0.516531    0.370110    0.285572
    4.400000    0.495168    0.408596    0.292095
    4.500000    0.407276    0.423630    0.381133
    4.600000    0.373822    0.594708    0.522343
    4.700000    0.438852    0.839396    0.604274
    4.800000    0.546001    0.972503    0.642417
    4.900000    0.675428    1.045141    0.713966
    5.000000    0.689615    1.207036    0.950223
    5.100000    0.709660    1.619253    1.179528
    5.200000    0.902074    1.942456    1.267435
    5.300000    1.017175    1.905775    1.377724
    5.400000    1.018977    2.088488    1.622278
    5.500000    1.042844    2.474177    1.890331
    5.600000    1.179847    2.726796    2.334640
    5.700000    1.338311    2.838272    2.606492
    5.800000    1.478605    2.737202    2.532818
    5.900000    1.680243    2.884711    2.439705
    6.000000    1.881184    3.095881    2.369717
    6.100000    2.068491    3.427687    2.417722
    6.200000    2.260305    3.638963    2.460594
    6.300000    2.468782    3.691762    2.574604
    6.400000    2.560937    3.657946    2.601865
    6.500000    2.657496    3.560549    2.547863
```

### At 300 K, pattern 2, reversed

The least gap on the mesh is 2.7594 eV. VASP printed these diagonal components:

```
  frequency dependent IMAGINARY DIELECTRIC FUNCTION (independent particle, no local field effects) density-density
     E(ev)      X         Y         Z
    2.000000    0.000000    0.000000    0.000000
    2.100000    0.000000    0.000000    0.000000
    2.200000    0.000000    0.000000    0.000000
    2.300000    0.000000    0.000000    0.000000
    2.400000    0.000000    0.000000    0.000000
    2.500000    0.000070    0.000002    0.000002
    2.600000    0.005872    0.000209    0.000362
    2.700000    0.077657    0.004878    0.010978
    2.800000    0.221962    0.039222    0.061153
    2.900000    0.255369    0.103339    0.088695
    3.000000    0.150898    0.083722    0.074017
    3.100000    0.189283    0.065386    0.095973
    3.200000    0.331354    0.079231    0.197613
    3.300000    0.298408    0.046950    0.266673
    3.400000    0.492476    0.040339    0.401526
    3.500000    0.518278    0.085972    0.524158
    3.600000    0.611409    0.214639    0.516958
    3.700000    0.958350    0.397314    0.650226
    3.800000    1.078650    0.638600    0.630558
    3.900000    1.054826    0.628711    0.542090
    4.000000    0.871969    0.401521    0.451762
    4.100000    0.568679    0.335739    0.277573
    4.200000    0.483514    0.539767    0.278313
    4.300000    0.482179    0.639318    0.327408
    4.400000    0.556224    0.762729    0.510131
    4.500000    0.522265    0.789650    0.536382
    4.600000    0.471271    0.689454    0.452487
    4.700000    0.512003    0.757778    0.554443
    4.800000    0.459787    0.881012    0.624545
    4.900000    0.486935    1.165948    0.731757
    5.000000    0.626319    1.397748    0.861708
    5.100000    0.988887    1.442473    1.041682
    5.200000    1.111955    1.562477    1.342391
    5.300000    1.033764    1.400305    1.406251
    5.400000    1.156167    1.338257    1.303914
    5.500000    1.276189    1.828196    1.354396
    5.600000    1.438578    2.957568    1.481330
    5.700000    1.450588    3.178483    1.723146
    5.800000    1.538025    3.351555    2.187603
    5.900000    1.583364    3.612803    2.389306
    6.000000    1.579416    3.459676    2.260983
    6.100000    1.709299    3.409905    2.068740
    6.200000    1.847383    3.868188    1.979449
    6.300000    1.919837    4.258738    1.943405
    6.400000    1.914337    4.381997    2.009638
    6.500000    1.919760    3.999761    2.286407
```

### The onset and the weight

VASP's data file has the same curves more finely. Averaged over the three directions, over steps of 0.02 eV, and over each pair of arrangements, they are:

```
E (eV), at rest, pattern 1, pattern 2
2.36 0.0000 0.0001 0.0000
2.38 0.0000 0.0001 0.0000
2.40 0.0000 0.0003 0.0000
2.42 0.0000 0.0007 0.0000
2.44 0.0000 0.0014 0.0000
2.46 0.0000 0.0027 0.0000
2.48 0.0000 0.0047 0.0000
2.50 0.0000 0.0077 0.0000
2.52 0.0000 0.0118 0.0000
2.54 0.0000 0.0170 0.0001
2.56 0.0000 0.0232 0.0002
2.58 0.0000 0.0297 0.0005
2.60 0.0000 0.0360 0.0011
2.62 0.0000 0.0413 0.0021
2.64 0.0000 0.0451 0.0039
2.66 0.0000 0.0472 0.0066
2.68 0.0000 0.0476 0.0106
2.70 0.0000 0.0467 0.0158
2.72 0.0000 0.0446 0.0225
2.74 0.0000 0.0416 0.0303
2.76 0.0000 0.0380 0.0391
2.78 0.0000 0.0341 0.0486
2.80 0.0000 0.0304 0.0585
2.82 0.0000 0.0276 0.0685
2.84 0.0000 0.0264 0.0782
2.86 0.0000 0.0271 0.0869
2.88 0.0000 0.0300 0.0939
2.90 0.0000 0.0349 0.0985
2.92 0.0000 0.0415 0.1001
2.94 0.0000 0.0492 0.0989
2.96 0.0001 0.0577 0.0953
2.98 0.0002 0.0666 0.0904
3.00 0.0006 0.0760 0.0852
3.02 0.0013 0.0858 0.0808
3.04 0.0028 0.0960 0.0778
3.06 0.0054 0.1065 0.0769
3.08 0.0099 0.1169 0.0783
3.10 0.0170 0.1270 0.0822
3.12 0.0275 0.1362 0.0882
3.14 0.0418 0.1442 0.0961
3.16 0.0600 0.1506 0.1049
3.18 0.0811 0.1554 0.1137
3.20 0.1036 0.1588 0.1216
3.22 0.1253 0.1616 0.1280
3.24 0.1438 0.1645 0.1328
3.26 0.1568 0.1688 0.1369
3.28 0.1631 0.1750 0.1419
3.30 0.1625 0.1835 0.1498
3.32 0.1557 0.1940 0.1627
3.34 0.1446 0.2057 0.1817
3.36 0.1316 0.2178 0.2067
3.38 0.1194 0.2293 0.2362
3.40 0.1105 0.2400 0.2672
3.42 0.1071 0.2500 0.2963
3.44 0.1108 0.2598 0.3202
3.46 0.1222 0.2697 0.3371
3.48 0.1411 0.2795 0.3469
3.50 0.1666 0.2883 0.3513
3.52 0.1966 0.2948 0.3530
3.54 0.2287 0.2978 0.3553
3.56 0.2599 0.2972 0.3608
3.58 0.2871 0.2940 0.3709
3.60 0.3080 0.2902 0.3854
3.62 0.3208 0.2883 0.4034
3.64 0.3255 0.2905 0.4230
3.66 0.3230 0.2979 0.4427
3.68 0.3157 0.3104 0.4611
3.70 0.3064 0.3271 0.4774
3.72 0.2978 0.3463 0.4915
3.74 0.2920 0.3662 0.5033
3.76 0.2901 0.3852 0.5130
3.78 0.2921 0.4017 0.5206
3.80 0.2971 0.4147 0.5261
3.82 0.3039 0.4233 0.5297
3.84 0.3113 0.4277 0.5310
3.86 0.3185 0.4286 0.5302
3.88 0.3252 0.4275 0.5272
3.90 0.3314 0.4263 0.5218
3.92 0.3373 0.4269 0.5139
3.94 0.3431 0.4306 0.5032
3.96 0.3494 0.4379 0.4892
3.98 0.3567 0.4489 0.4721
4.00 0.3656 0.4627 0.4526
4.02 0.3765 0.4781 0.4323
4.04 0.3893 0.4937 0.4135
4.06 0.4038 0.5080 0.3983
4.08 0.4199 0.5196 0.3881
4.10 0.4377 0.5266 0.3832
4.12 0.4576 0.5282 0.3831
4.14 0.4795 0.5241 0.3865
4.16 0.5028 0.5154 0.3920
4.18 0.5256 0.5040 0.3982
4.20 0.5447 0.4927 0.4043
4.22 0.5575 0.4837 0.4099
4.24 0.5622 0.4785 0.4152
4.26 0.5595 0.4776 0.4209
4.28 0.5522 0.4802 0.4279
4.30 0.5449 0.4849 0.4370
4.32 0.5421 0.4902 0.4487
4.34 0.5468 0.4946 0.4625
4.36 0.5598 0.4974 0.4773
4.38 0.5793 0.4981 0.4917
4.40 0.6023 0.4970 0.5039
4.42 0.6247 0.4943 0.5127
4.44 0.6433 0.4906 0.5174
4.46 0.6554 0.4862 0.5179
4.48 0.6598 0.4813 0.5150
4.50 0.6557 0.4765 0.5100
4.52 0.6435 0.4722 0.5048
4.54 0.6238 0.4692 0.5012
4.56 0.5975 0.4686 0.5013
4.58 0.5664 0.4716 0.5066
4.60 0.5323 0.4790 0.5177
4.62 0.4976 0.4915 0.5342
4.64 0.4644 0.5087 0.5545
4.66 0.4347 0.5295 0.5766
4.68 0.4099 0.5518 0.5982
4.70 0.3909 0.5737 0.6176
4.72 0.3781 0.5934 0.6342
4.74 0.3719 0.6101 0.6484
4.76 0.3726 0.6240 0.6611
4.78 0.3810 0.6359 0.6738
4.80 0.3978 0.6472 0.6879
4.82 0.4235 0.6590 0.7044
4.84 0.4579 0.6724 0.7242
4.86 0.4995 0.6878 0.7476
4.88 0.5450 0.7056 0.7741
4.90 0.5905 0.7259 0.8033
4.92 0.6311 0.7488 0.8339
4.94 0.6632 0.7741 0.8649
4.96 0.6844 0.8015 0.8954
4.98 0.6943 0.8306 0.9253
5.00 0.6942 0.8610 0.9556
5.02 0.6867 0.8921 0.9878
5.04 0.6747 0.9235 1.0240
5.06 0.6607 0.9546 1.0656
5.08 0.6473 0.9846 1.1127
5.10 0.6362 1.0126 1.1636
5.12 0.6296 1.0378 1.2152
5.14 0.6296 1.0601 1.2634
5.16 0.6386 1.0798 1.3041
5.18 0.6587 1.0984 1.3347
5.20 0.6914 1.1178 1.3542
5.22 0.7370 1.1400 1.3633
5.24 0.7935 1.1664 1.3648
5.26 0.8571 1.1970 1.3621
5.28 0.9222 1.2312 1.3585
5.30 0.9823 1.2673 1.3571
5.32 1.0316 1.3037 1.3598
5.34 1.0661 1.3398 1.3676
5.36 1.0843 1.3757 1.3806
5.38 1.0878 1.4127 1.3987
5.40 1.0800 1.4519 1.4217
5.42 1.0657 1.4938 1.4500
5.44 1.0499 1.5377 1.4850
5.46 1.0369 1.5822 1.5282
5.48 1.0303 1.6258 1.5814
5.50 1.0330 1.6682 1.6449
5.52 1.0469 1.7105 1.7177
5.54 1.0730 1.7548 1.7964
5.56 1.1112 1.8033 1.8763
5.58 1.1602 1.8575 1.9521
5.60 1.2178 1.9167 2.0190
5.62 1.2813 1.9787 2.0742
5.64 1.3478 2.0405 2.1167
5.66 1.4138 2.0990 2.1479
5.68 1.4757 2.1522 2.1708
5.70 1.5303 2.1992 2.1892
5.72 1.5754 2.2405 2.2066
5.74 1.6114 2.2767 2.2260
5.76 1.6417 2.3079 2.2488
5.78 1.6731 2.3336 2.2753
5.80 1.7141 2.3524 2.3044
5.82 1.7736 2.3633 2.3347
5.84 1.8576 2.3659 2.3643
5.86 1.9682 2.3614 2.3914
5.88 2.1020 2.3523 2.4142
5.90 2.2500 2.3414 2.4313
5.92 2.3991 2.3315 2.4417
5.94 2.5342 2.3244 2.4457
5.96 2.6418 2.3206 2.4451
5.98 2.7129 2.3202 2.4425
6.00 2.7460 2.3231 2.4414
6.02 2.7465 2.3294 2.4446
6.04 2.7247 2.3400 2.4540
6.06 2.6928 2.3558 2.4698
6.08 2.6612 2.3782 2.4913
6.10 2.6367 2.4081 2.5172
6.12 2.6229 2.4463 2.5460
6.14 2.6202 2.4931 2.5769
6.16 2.6275 2.5481 2.6092
6.18 2.6427 2.6098 2.6424
6.20 2.6628 2.6760 2.6757
6.22 2.6841 2.7430 2.7081
6.24 2.7027 2.8068 2.7383
6.26 2.7151 2.8630 2.7654
6.28 2.7193 2.9078 2.7890
6.30 2.7158 2.9382 2.8093
6.32 2.7069 2.9528 2.8262
6.34 2.6963 2.9520 2.8397
6.36 2.6876 2.9378 2.8491
6.38 2.6830 2.9132 2.8540
6.40 2.6826 2.8822 2.8542
6.42 2.6851 2.8480 2.8505
6.44 2.6884 2.8137 2.8443
6.46 2.6909 2.7813 2.8374
6.48 2.6923 2.7525 2.8318
6.50 2.6936 2.7290 2.8289
6.52 2.6968 2.7119 2.8292
6.54 2.7044 2.7021 2.8330
```

Each is summed from zero, a row standing for 0.01 eV on either side, and the table gives the photon energy by which the area reaches each value. Areas are used since the mesh leaves spikes in the curve itself.

| Area under ε₂ from zero (eV) | Reached at rest by (eV) | At 300 K, pattern 1 (eV) | At 300 K, pattern 2 (eV) | Shift (meV) |
| --- | --- | --- | --- | --- |
| 0.01 | 3.233 | 2.777 | 2.876 | −407 ± 49 |
| 0.03 | 3.365 | 3.107 | 3.102 | −261 ± 3 |
| 0.1 | 3.691 | 3.471 | 3.484 | −213 ± 6 |
| 0.3 | 4.223 | 4.019 | 3.922 | −252 ± 48 |
| 1 | 5.362 | 5.156 | 5.102 | −233 ± 27 |
| 3 | 6.370 | 6.189 | 6.140 | −206 ± 25 |

The area in each window, in eV, shows how the motion changes the absorption there.

| Window (eV) | At rest | At 300 K |
| --- | --- | --- |
| 2.0 to 2.5 | 0.0000 | 0.0001 ± 0.0001 |
| 2.5 to 3.0 | 0.0000 | 0.0203 ± 0.0016 |
| 3.0 to 3.5 | 0.0466 | 0.0864 ± 0.0028 |
| 3.5 to 4.0 | 0.1517 | 0.2076 ± 0.0245 |
| 4.0 to 4.5 | 0.2648 | 0.2341 ± 0.0138 |
| 4.5 to 5.0 | 0.2585 | 0.3212 ± 0.0132 |
| 5.0 to 5.5 | 0.4248 | 0.6346 ± 0.0235 |
| 5.5 to 6.0 | 0.8601 | 1.0918 ± 0.0098 |
| 6.0 to 6.5 | 1.3422 | 1.3466 ± 0.0026 |

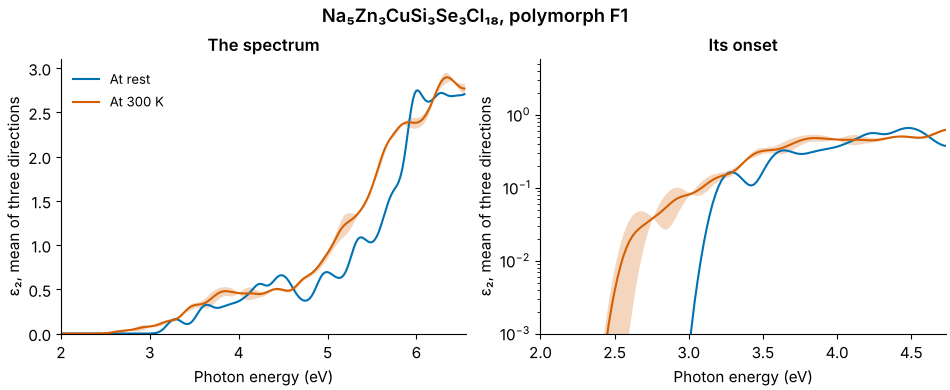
The imaginary part of the permittivity in a supercell of 66 atoms, at rest and displaced as at 300 K, on a linear and a logarithmic scale. The shading spans the two pairs of arrangements. Both curves have the same Gaussian smearing of 0.1 eV.

### Limits

The mesh's least gap at rest is 3.18 eV, against 2.98 eV at the wave vectors where the gap's shift is followed. A mesh this coarse can leave false peaks in either curve, and no finer one was tried.

The smallest areas can follow the smearing's tail and each arrangement's outermost levels, whose least gaps on the mesh are 2.57, 2.96, 2.90 and 2.76 eV. Those depend on the supercell's size, so these shifts aren't the gap's.

Electrons and holes don't interact, the gap is that of r²SCAN+rVV10, and spin–orbit coupling, thermal expansion and polar waves longer than the supercell are left out.

The bars are half the difference between two pairs of arrangements, and at least one in the last digit. They cover sampling alone, and two pairs can agree by chance.

The displacements are those of PET-MAD's harmonic phonons, and DFT's restoring work on them is 1.34 times the harmonic one.

### Wall time and hardware

VASP, r²SCAN+rVV10, self-consistent density and optical spectrum of a supercell of 66 atoms: 12 min of wall time in one run, on 60 virtual x86-64 CPUs of shared hosts, with one rank on each or on every other one
VASP, r²SCAN+rVV10, self-consistent density and optical spectrum of a supercell of 66 atoms: a median of 24.5 min of wall time each (22 to 28 over 4 runs, to the nearest minute), on 16 virtual x86-64 CPUs of shared hosts
